# Field gradients at the nuclei: In4TeCl16, polymorph S8

The nominal charges in In4TeCl16 are In +3, Te +4 and Cl -1.

A nucleus with a spin above 1/2 isn't spherical, so its energy depends on its direction in the gradient of the electric field at its site. That gradient is a traceless tensor, zero at a cubic site, and comes mostly from the atom's own p and d electrons close to the nucleus. It is therefore a sensitive mark of how a site is bonded. Its principal values are ordered so that |Vxx| ≤ |Vyy| ≤ |Vzz|, and it is described by Vzz and the asymmetry η = |Vxx − Vyy|/|Vzz|. The sign of Vzz means little where η is near 1.

VASP finds the tensor from the all-electron density that the PAW method rebuilds inside each atom. The structures are held as they were relaxed in r²SCAN+rVV10, and the dispersion term, which hardly touches the density, is left out here. Each run is made in r²SCAN and again in LAK, a meta-GGA of another design, and the difference is the error bar. Each functional has its own zero of total energy, so the two energies can't be compared. The bar shows how far a value hangs on the functional, and leaves out the error of the structure, vibrations and spin–orbit coupling. Like atoms' values are averaged. A gradient under 0.005×10²¹ V/m² is within the numerical noise, and gets no η or coupling.

The coupling C_Q = eQVzz/h sets the levels of H = h C_Q [3Iz² − I(I + 1) + η(Ix² − Iy²)]/(4I(2I − 1)), whose transitions in no magnetic field are the lines of quadrupole resonance. Nuclear constants, which are inputs: ³⁵Cl, spin 3/2, Q = -81.7 mb; ¹¹⁵In, spin 9/2, Q = 772 mb. The usual NMR nuclei of Te have no quadrupole moment, so their gradients split no NMR line.

Polymorph S8 has the space group C2 and 42 atoms in its cell.

For reference, InCl3 and TeCl4 are relaxed in the same way and put through the same calculation. They made up the lowest mixture of competing phases at 0 K in the learned potential of the structure search. DFT may favour another mixture, so a sample that split could hold other phases, with other spectra.

## In4TeCl16, polymorph S8

Within 0.02 Å its space group is C2, and its cell of 42 atoms has these vectors in Å, which fix x, y and z: a₁ = (0.4825, 0.0000, -6.4153); a₂ = (0.0000, -11.0292, 0.0000); a₃ = (-17.6994, 5.5146, -0.0209). Each atom's number in VASP's tables for this cell (a supercell has its own), its site and its fractional coordinates are:

```
  1 Cl1   0.21478 0.76258 0.24995
  2 Cl2   0.71413 0.61455 0.24893
  3 Cl3   0.82074 0.18702 0.75095
  4 Cl1   0.78522 0.51264 0.75006
  5 Cl4   0.20786 0.11347 0.25235
  6 Cl5   0.70609 0.26851 0.25381
  7 Cl5   0.29391 0.01470 0.74619
  8 Cl4   0.79214 0.86112 0.74765
  9 Cl6   0.85935 0.68673 0.07909
 10 Cl7   0.63980 0.11383 0.92111
 11 Cl8   0.16393 0.95112 0.91452
 12 Cl9   0.33544 0.84871 0.08572
 13 Cl10  0.11028 0.78116 0.58477
 14 Cl11  0.60370 0.28029 0.58796
 15 Cl12  0.42062 0.01946 0.41511
 16 Cl13  0.89561 0.84543 0.41257
 17 Cl3   0.17926 0.43607 0.24905
 18 Cl14  0.68499 0.94133 0.25144
 19 Cl15  0.38901 0.34629 0.41496
 20 Cl16  0.92241 0.52284 0.41475
 21 Cl15  0.61099 0.93133 0.58504
 22 Cl16  0.07759 0.10809 0.58525
 23 Cl14  0.31501 0.68989 0.74856
 24 Cl2   0.28587 0.36562 0.75107
 25 Cl11  0.39630 0.69233 0.41204
 26 Cl10  0.88972 0.19639 0.41523
 27 Cl13  0.10439 0.43286 0.58743
 28 Cl12  0.57938 0.60435 0.58489
 29 Cl7   0.36020 0.19271 0.07889
 30 Cl8   0.83607 0.03660 0.08548
 31 Cl9   0.66456 0.76299 0.91428
 32 Cl6   0.14065 0.60764 0.92091
 33 In1   0.05395 0.64610 0.33130
 34 In2   0.55398 0.81254 0.33187
 35 In1   0.94605 0.31480 0.66870
 36 In2   0.44602 0.48067 0.66813
 37 In3   0.54894 0.14769 0.33379
 38 In4   0.04894 0.31274 0.33328
 39 In4   0.95106 0.97946 0.66672
 40 In3   0.45106 0.81390 0.66621
 41 Te1   0.00000 0.79074 0.00000
 42 Te2   0.50000 0.00926 0.00000
```

| Site | Atoms in the cell | Neighbours (within 1.2 times either atom's nearest, as they are or scaled by covalent radii, with no atom but hydrogen between; a cation among anions lists only those) |
| --- | --- | --- |
| Cl1 | 2 | 2 In at 2.52–2.53 Å |
| Cl2 | 2 | 2 In at 2.53 Å |
| Cl3 | 2 | 2 In at 2.53–2.54 Å |
| Cl4 | 2 | 2 In at 2.53–2.54 Å |
| Cl5 | 2 | 2 In at 2.53 Å |
| Cl6 | 2 | 1 Te at 2.34 Å |
| Cl7 | 2 | 1 Te at 2.34 Å |
| Cl8 | 2 | 1 Te at 2.55 Å; 1 Te at 2.94 Å |
| Cl9 | 2 | 1 Te at 2.55 Å; 1 Te at 2.95 Å |
| Cl10 | 2 | 2 In at 2.53–2.53 Å |
| Cl11 | 2 | 2 In at 2.53–2.54 Å |
| Cl12 | 2 | 2 In at 2.53 Å |
| Cl13 | 2 | 2 In at 2.53–2.53 Å |
| Cl14 | 2 | 2 In at 2.53 Å |
| Cl15 | 2 | 2 In at 2.53–2.53 Å |
| Cl16 | 2 | 2 In at 2.53 Å |
| In1 | 2 | 6 Cl at 2.52–2.54 Å |
| In2 | 2 | 6 Cl at 2.53–2.53 Å |
| In3 | 2 | 6 Cl at 2.53–2.54 Å |
| In4 | 2 | 6 Cl at 2.53–2.54 Å |
| Te1 | 1 | 4 Cl at 2.34–2.55 Å; 2 Cl at 2.94 Å |
| Te2 | 1 | 4 Cl at 2.34–2.55 Å; 2 Cl at 2.95 Å |

The main run is in r²SCAN, on a 4×2×2 mesh of k-points. Its settings, its last cycles and its gradients are:

```
ENCUT = 600
LASPH = True
EDIFF = 8.4e-06
ISMEAR = 0
SIGMA = 0.03
METAGGA = R2SCAN
LEFG = True

       N       E                     dE             d eps       ncg     rms          rms(c)
DAV:  24    -0.476107403255E+03    0.70088E-04   -0.91630E-04  6376   0.121E-01    0.316E-01
DAV:  25    -0.476107411477E+03   -0.82221E-05   -0.13182E-04  5328   0.918E-02    0.301E-01
DAV:  26    -0.476107405854E+03    0.56226E-05   -0.50134E-06  2568   0.321E-02
   1 F= -.47610741E+03 E0= -.47610741E+03  d E =-.275893E-21

Electric field gradients (V/A^2)
---------------------------------------------------------------------
 ion       V_xx      V_yy      V_zz      V_xy      V_xz      V_yz
---------------------------------------------------------------------
   1     -18.897   -34.946    53.843   -68.865    30.147    67.748
   2     -13.251   -37.888    51.140    67.797    30.719   -65.872
   3       4.514    85.146   -89.660    -0.883   -67.660     0.073
   4     -18.896   -34.947    53.843    68.858    30.147   -67.748
   5     -21.230   -34.416    55.646    71.535    30.935   -65.907
   6     -27.476   -31.469    58.946   -73.754    31.873    63.495
   7     -27.476   -31.468    58.944    73.753    31.873   -63.495
   8     -21.230   -34.416    55.645   -71.539    30.935    65.907
   9      24.213    51.071   -75.284  -168.413  -100.234   104.893
  10      22.413    53.562   -75.975  -169.590   -98.471   105.635
  11     -18.906   -52.437    71.343   -31.571    98.046    45.187
  12     -17.994   -51.666    69.660   -32.378    97.380    45.306
  13     -18.969   -35.317    54.286    70.457    29.704   -65.502
  14     -22.889   -32.228    55.117    71.000    30.517   -65.083
  15      -1.283    88.013   -86.731    -0.080   -69.615    -0.672
  16     -20.945   -35.020    55.964    72.053    30.577   -64.839
  17       4.514    85.147   -89.661     0.876   -67.659    -0.073
  18      -3.974    88.409   -84.435    -0.092   -71.586    -0.925
  19     -19.620   -33.591    53.211    70.090    32.149   -66.043
  20       0.429    87.043   -87.472    -2.356   -69.998     0.478
  21     -19.620   -33.592    53.213   -70.094    32.149    66.043
  22       0.429    87.042   -87.471     2.354   -69.999    -0.478
  23      -3.974    88.409   -84.435     0.091   -71.586     0.925
  24     -13.252   -37.888    51.140   -67.801    30.719    65.872
  25     -22.889   -32.228    55.117   -71.007    30.517    65.083
  26     -18.969   -35.315    54.284   -70.460    29.704    65.502
  27     -20.945   -35.019    55.965   -72.056    30.577    64.839
  28      -1.283    88.014   -86.731     0.077   -69.615     0.672
  29      22.414    53.562   -75.975   169.590   -98.471  -105.635
  30     -18.905   -52.438    71.343    31.571    98.045   -45.187
  31     -17.993   -51.667    69.660    32.377    97.380   -45.305
  32      24.213    51.071   -75.284   168.413  -100.235  -104.893
  33       7.380    -6.263    -1.117     2.217     5.309    -0.934
  34       9.276    -4.683    -4.594     1.954     2.556    -2.633
  35       7.380    -6.263    -1.117    -2.219     5.309     0.933
  36       9.276    -4.683    -4.594    -1.952     2.556     2.634
  37      10.102    -7.184    -2.918    -0.032     4.277     0.400
  38       9.221    -3.592    -5.629    -1.071     2.073     2.097
  39       9.221    -3.593    -5.628     1.073     2.073    -2.097
  40      10.102    -7.183    -2.919     0.033     4.277    -0.400
  41      76.533  -149.765    73.231     0.000     4.500    -0.000
  42      76.500  -151.946    75.446     0.000     5.972    -0.000
```

For an error bar it is repeated in LAK, on a 4×2×2 mesh of k-points. Its settings, its last cycles and its gradients are:

```
ENCUT = 600
LASPH = True
EDIFF = 8.4e-06
ISMEAR = 0
SIGMA = 0.03
METAGGA = LAK
LEFG = True

       N       E                     dE             d eps       ncg     rms          rms(c)
DAV:  15     0.259276762634E+03   -0.65207E-03   -0.34795E-04  5304   0.167E-01    0.359E-02
DAV:  16     0.259276786436E+03    0.23803E-04   -0.94576E-06  3000   0.822E-02    0.294E-02
DAV:  17     0.259276787506E+03    0.10702E-05   -0.11317E-05  2992   0.403E-02
   1 F= 0.25927679E+03 E0= 0.25927679E+03  d E =-.120483E-13

Electric field gradients (V/A^2)
---------------------------------------------------------------------
 ion       V_xx      V_yy      V_zz      V_xy      V_xz      V_yz
---------------------------------------------------------------------
   1     -17.450   -32.292    49.742   -63.154    27.727    62.365
   2     -12.183   -35.001    47.184    62.186    28.143   -60.701
   3       4.301    78.453   -82.754    -0.966   -62.429     0.028
   4     -17.450   -32.292    49.742    63.149    27.727   -62.365
   5     -19.325   -31.987    51.312    65.789    28.514   -60.677
   6     -25.398   -29.003    54.401   -68.097    29.296    58.379
   7     -25.399   -29.001    54.400    68.096    29.296   -58.379
   8     -19.324   -31.987    51.311   -65.792    28.514    60.677
   9      23.225    49.801   -73.026  -163.410   -97.014   100.997
  10      21.586    52.200   -73.787  -164.631   -95.313   101.822
  11     -18.462   -53.054    71.516   -26.409    95.908    41.132
  12     -17.562   -52.310    69.872   -27.165    95.086    41.313
  13     -17.593   -32.580    50.174    64.996    27.336   -60.189
  14     -21.011   -29.736    50.747    65.520    28.171   -59.852
  15      -1.059    80.946   -79.887    -0.068   -64.406    -0.654
  16     -19.324   -32.383    51.707    66.502    28.188   -59.687
  17       4.301    78.454   -82.754     0.960   -62.429    -0.028
  18      -3.508    81.298   -77.789     0.026   -66.024    -0.934
  19     -18.140   -30.998    49.138    64.742    29.755   -60.769
  20       0.535    80.129   -80.664    -2.274   -64.750     0.428
  21     -18.140   -30.999    49.139   -64.745    29.755    60.769
  22       0.535    80.129   -80.663     2.273   -64.750    -0.428
  23      -3.508    81.298   -77.789    -0.026   -66.024     0.934
  24     -12.183   -35.001    47.184   -62.188    28.143    60.701
  25     -21.012   -29.735    50.747   -65.525    28.171    59.852
  26     -17.594   -32.578    50.172   -64.999    27.336    60.189
  27     -19.324   -32.383    51.707   -66.504    28.188    59.686
  28      -1.059    80.947   -79.888     0.065   -64.406     0.654
  29      21.586    52.200   -73.786   164.628   -95.313  -101.822
  30     -18.462   -53.054    71.516    26.406    95.908   -41.132
  31     -17.562   -52.311    69.873    27.162    95.086   -41.313
  32      23.225    49.801   -73.026   163.408   -97.014  -100.996
  33       6.787    -5.954    -0.834     2.169     5.179    -0.959
  34       8.548    -4.358    -4.190     1.768     2.443    -2.505
  35       6.787    -5.954    -0.834    -2.169     5.179     0.958
  36       8.548    -4.358    -4.190    -1.764     2.443     2.505
  37       9.350    -6.847    -2.503     0.083     4.144     0.285
  38       8.431    -3.300    -5.131    -1.043     1.977     1.998
  39       8.431    -3.301    -5.130     1.047     1.977    -1.997
  40       9.350    -6.846    -2.504    -0.081     4.144    -0.285
  41      71.822  -138.424    66.602    -0.000     8.564    -0.000
  42      71.584  -140.604    69.020     0.000    10.052    -0.000
```

At In3, atom 37 of the table, the tensor's principal values are -4.15, -7.23 and 11.38 V/Å². As 1 V/Å² is 10²⁰ V/m², Vzz = 1.138×10²¹ V/m², and η = |-0.415 − (-0.723)|/1.138 = 0.27. Its coupling is C_Q = eQVzz/h = 0.02418 × (772) × (1.138) = 21.246 MHz.

| Site | Atoms | Vzz (10²¹ V/m²) | η |
| --- | --- | --- | --- |
| Cl1 | 2 | -12.469 ± 1.006 | 0.46 ± <0.01 |
| Cl2 | 2 | -12.314 ± 0.995 | 0.40 ± <0.01 |
| Cl3 | 2 | -12.501 ± 0.967 | 0.36 ± <0.01 |
| Cl4 | 2 | -12.660 ± 1.002 | 0.44 ± <0.01 |
| Cl5 | 2 | -12.813 ± 1.001 | 0.44 ± <0.01 |
| Cl6 | 2 | +26.791 ± 0.848 | 0.03 ± <0.01 |
| Cl7 | 2 | +26.878 ± 0.835 | 0.02 ± <0.01 |
| Cl8 | 2 | +13.664 ± 0.182 | 0.77 ± 0.09 |
| Cl9 | 2 | +13.502 ± 0.191 | 0.79 ± 0.09 |
| Cl10 | 2 | -12.481 ± 0.981 | 0.43 ± <0.01 |
| Cl11 | 2 | -12.508 ± 0.978 | 0.45 ± <0.01 |
| Cl12 | 2 | -12.569 ± 0.970 | 0.40 ± <0.01 |
| Cl13 | 2 | -12.651 ± 0.982 | 0.43 ± <0.01 |
| Cl14 | 2 | -12.632 ± 0.992 | 0.40 ± <0.01 |
| Cl15 | 2 | -12.531 ± 0.967 | 0.42 ± <0.01 |
| Cl16 | 2 | -12.618 ± 0.968 | 0.38 ± <0.01 |
| In1 | 2 | +1.009 ± 0.053 | 0.45 ± 0.02 |
| In2 | 2 | +0.988 ± 0.076 | 0.59 ± 0.02 |
| In3 | 2 | +1.138 ± 0.073 | 0.27 ± 0.02 |
| In4 | 2 | +0.955 ± 0.079 | 0.52 ± 0.02 |
| Te1 | 1 | -14.976 ± 1.134 | 0.06 ± 0.07 |
| Te2 | 1 | -15.195 ± 1.134 | 0.08 ± 0.07 |

| Site | Nucleus | C_Q (MHz) | Lines with no applied or hyperfine field (MHz) |
| --- | --- | --- | --- |
| Cl1 | ³⁵Cl | +24.63 ± 1.99 | 12.74 |
| Cl2 | ³⁵Cl | +24.33 ± 1.96 | 12.49 |
| Cl3 | ³⁵Cl | +24.69 ± 1.91 | 12.61 |
| Cl4 | ³⁵Cl | +25.01 ± 1.98 | 12.90 |
| Cl5 | ³⁵Cl | +25.31 ± 1.98 | 13.05 |
| Cl6 | ³⁵Cl | -52.9 ± 1.7 | 26.5 |
| Cl7 | ³⁵Cl | -53.1 ± 1.6 | 26.6 |
| Cl8 | ³⁵Cl | -26.99 ± 0.36 | 14.76 |
| Cl9 | ³⁵Cl | -26.67 ± 0.38 | 14.65 |
| Cl10 | ³⁵Cl | +24.66 ± 1.94 | 12.71 |
| Cl11 | ³⁵Cl | +24.71 ± 1.93 | 12.76 |
| Cl12 | ³⁵Cl | +24.83 ± 1.92 | 12.74 |
| Cl13 | ³⁵Cl | +24.99 ± 1.94 | 12.87 |
| Cl14 | ³⁵Cl | +24.96 ± 1.96 | 12.81 |
| Cl15 | ³⁵Cl | +24.75 ± 1.91 | 12.74 |
| Cl16 | ³⁵Cl | +24.93 ± 1.91 | 12.76 |
| In1 | ¹¹⁵In | +18.83 ± 1.00 | 1.62, 1.45, 2.26, 3.09 |
| In2 | ¹¹⁵In | +18.45 ± 1.41 | 1.93, 1.47, 2.14, 2.99 |
| In3 | ¹¹⁵In | +21.25 ± 1.35 | 1.34, 1.67, 2.62, 3.52 |
| In4 | ¹¹⁵In | +17.83 ± 1.48 | 1.71, 1.39, 2.11, 2.91 |

## InCl3, a competing phase

Within 0.02 Å its space group is C2/m, and its cell of 8 atoms has these vectors in Å, which fix x, y and z: a₁ = (-2.0842, 0.0000, 5.9113); a₂ = (3.2033, -5.5421, -0.0016); a₃ = (3.2033, 5.5421, -0.0016). Each atom's number in VASP's tables for this cell (a supercell has its own), its site and its fractional coordinates are:

```
  1 Cl1   0.74225 0.92867 0.57888
  2 Cl1   0.25775 0.07133 0.42112
  3 Cl1   0.25775 0.42112 0.07133
  4 Cl1   0.74225 0.57888 0.92867
  5 Cl2   0.74584 0.22718 0.22718
  6 Cl2   0.25416 0.77282 0.77282
  7 In1   0.50000 0.83358 0.16642
  8 In1   0.50000 0.16642 0.83358
```

| Site | Atoms in the cell | Neighbours (within 1.2 times either atom's nearest, as they are or scaled by covalent radii, with no atom but hydrogen between; a cation among anions lists only those) |
| --- | --- | --- |
| Cl1 | 4 | 2 In at 2.53 Å |
| Cl2 | 2 | 2 In at 2.53 Å |
| In1 | 2 | 6 Cl at 2.53 Å |

The main run is in r²SCAN, on a 4×5×5 mesh of k-points. Its settings, its last cycles and its gradients are:

```
ENCUT = 600
LASPH = True
EDIFF = 1.6e-06
ISMEAR = 0
SIGMA = 0.03
METAGGA = R2SCAN
LEFG = True

       N       E                     dE             d eps       ncg     rms          rms(c)
DAV:   8    -0.925020115554E+02   -0.33607E-04   -0.25446E-04  4968   0.279E-01    0.420E-02
DAV:   9    -0.925019933894E+02    0.18166E-04   -0.85502E-05  3944   0.320E-01    0.160E-02
DAV:  10    -0.925019936184E+02   -0.22891E-06   -0.61034E-06  3008   0.465E-02
   1 F= -.92501994E+02 E0= -.92501994E+02  d E =-.125096E-13

Electric field gradients (V/A^2)
---------------------------------------------------------------------
 ion       V_xx      V_yy      V_zz      V_xy      V_xz      V_yz
---------------------------------------------------------------------
   1      48.286   -32.757   -15.528    71.006   -37.922    64.580
   2      48.286   -32.757   -15.528    71.006   -37.922    64.580
   3      48.286   -32.757   -15.528   -71.006   -37.922   -64.580
   4      48.286   -32.757   -15.528   -71.006   -37.922   -64.580
   5     -76.539    88.555   -12.016    -0.000    74.888    -0.000
   6     -76.539    88.555   -12.016    -0.000    74.888    -0.000
   7      -4.560    -5.106     9.666    -0.000     0.250    -0.000
   8      -4.560    -5.106     9.666     0.000     0.250     0.000
```

For an error bar it is repeated in LAK, on a 4×5×5 mesh of k-points. Its settings, its last cycles and its gradients are:

```
ENCUT = 600
LASPH = True
EDIFF = 1.6e-06
ISMEAR = 0
SIGMA = 0.03
METAGGA = LAK
LEFG = True

       N       E                     dE             d eps       ncg     rms          rms(c)
DAV:  13     0.498298430190E+02    0.21071E-04   -0.88463E-07  2352   0.505E-02    0.280E-03
DAV:  14     0.498298630597E+02    0.20041E-04   -0.13369E-06  2320   0.272E-02    0.254E-03
DAV:  15     0.498298626039E+02   -0.45579E-06   -0.10299E-06  2360   0.540E-02
   1 F= 0.49829863E+02 E0= 0.49829863E+02  d E =-.276756E-16

Electric field gradients (V/A^2)
---------------------------------------------------------------------
 ion       V_xx      V_yy      V_zz      V_xy      V_xz      V_yz
---------------------------------------------------------------------
   1      44.541   -30.172   -14.369    65.416   -35.011    59.656
   2      44.541   -30.172   -14.369    65.416   -35.011    59.656
   3      44.541   -30.172   -14.369   -65.416   -35.011   -59.656
   4      44.541   -30.172   -14.369   -65.416   -35.011   -59.656
   5     -70.666    81.700   -11.034    -0.000    69.212    -0.000
   6     -70.666    81.700   -11.034     0.000    69.212    -0.000
   7      -4.128    -4.810     8.938    -0.000     0.213    -0.000
   8      -4.128    -4.810     8.938     0.000     0.213     0.000
```

At In1, atom 7 of the table, the tensor's principal values are -4.56, -5.11 and 9.67 V/Å². As 1 V/Å² is 10²⁰ V/m², Vzz = 0.967×10²¹ V/m², and η = |-0.456 − (-0.511)|/0.967 = 0.06. Its coupling is C_Q = eQVzz/h = 0.02418 × (772) × (0.967) = 18.052 MHz.

| Site | Atoms | Vzz (10²¹ V/m²) | η |
| --- | --- | --- | --- |
| Cl1 | 4 | -12.515 ± 0.968 | 0.43 ± <0.01 |
| Cl2 | 2 | -12.582 ± 0.961 | 0.41 ± <0.01 |
| In1 | 2 | +0.967 ± 0.073 | 0.06 ± 0.02 |

| Site | Nucleus | C_Q (MHz) | Lines with no applied or hyperfine field (MHz) |
| --- | --- | --- | --- |
| Cl1 | ³⁵Cl | +24.72 ± 1.91 | 12.74 |
| Cl2 | ³⁵Cl | +24.86 ± 1.90 | 12.77 |
| In1 | ¹¹⁵In | +18.05 ± 1.36 | 0.77, 1.50, 2.26, 3.01 |

## TeCl4, a competing phase

Within 0.02 Å its space group is C2/c, and its cell of 40 atoms has these vectors in Å, which fix x, y and z: a₁ = (8.3795, -5.1938, 0.0165); a₂ = (8.3795, 5.1938, 0.0165); a₃ = (1.6000, -5.1938, 13.3745). Each atom's number in VASP's tables for this cell (a supercell has its own), its site and its fractional coordinates are:

```
  1 Cl1   0.10900 0.01102 0.88046
  2 Cl2   0.30167 0.38004 0.55483
  3 Cl3   0.07028 0.88404 0.31250
  4 Cl4   0.48261 0.25501 0.75576
  5 Cl2   0.32521 0.85650 0.05483
  6 Cl1   0.36943 0.01054 0.61954
  7 Cl5   0.87071 0.50625 0.62353
  8 Cl1   0.63057 0.98946 0.38046
  9 Cl6   0.75945 0.73472 0.00960
 10 Cl7   0.43928 0.60955 0.68222
 11 Cl5   0.38272 0.49424 0.12353
 12 Cl6   0.22512 0.76905 0.50960
 13 Cl7   0.57268 0.87850 0.81778
 14 Cl1   0.89100 0.98898 0.11954
 15 Cl7   0.42732 0.12150 0.18222
 16 Cl3   0.07154 0.38278 0.81250
 17 Cl7   0.56073 0.39045 0.31778
 18 Cl8   0.81389 0.85366 0.55832
 19 Cl8   0.79533 0.37221 0.05832
 20 Cl4   0.99924 0.23838 0.25576
 21 Cl6   0.77488 0.23095 0.49040
 22 Cl8   0.20467 0.62779 0.94168
 23 Cl2   0.67479 0.14350 0.94517
 24 Cl3   0.92846 0.61722 0.18750
 25 Cl3   0.92972 0.11596 0.68750
 26 Cl2   0.69833 0.61996 0.44517
 27 Cl5   0.12929 0.49375 0.37647
 28 Cl4   0.00076 0.76162 0.74424
 29 Cl5   0.61728 0.50576 0.87647
 30 Cl4   0.51739 0.74499 0.24424
 31 Cl6   0.24055 0.26528 0.99040
 32 Cl8   0.18611 0.14634 0.44168
 33 Te1   0.15451 0.87984 0.67918
 34 Te2   0.66019 0.72992 0.60760
 35 Te2   0.37768 0.73221 0.89240
 36 Te2   0.62232 0.26779 0.10760
 37 Te1   0.70067 0.83368 0.17918
 38 Te2   0.33981 0.27008 0.39240
 39 Te1   0.29933 0.16632 0.82082
 40 Te1   0.84550 0.12016 0.32082
```

| Site | Atoms in the cell | Neighbours (within 1.2 times either atom's nearest, as they are or scaled by covalent radii, with no atom but hydrogen between; a cation among anions lists only those) |
| --- | --- | --- |
| Cl1 | 4 | 3 Te at 2.89–2.91 Å |
| Cl2 | 4 | 1 Te at 2.34 Å |
| Cl3 | 4 | 1 Te at 2.36 Å |
| Cl4 | 4 | 1 Te at 2.35 Å |
| Cl5 | 4 | 1 Te at 2.35 Å |
| Cl6 | 4 | 1 Te at 2.35 Å |
| Cl7 | 4 | 3 Te at 2.90–2.94 Å |
| Cl8 | 4 | 1 Te at 2.34 Å |
| Te1 | 4 | 3 Cl at 2.35–2.36 Å; 3 Cl at 2.89–2.91 Å |
| Te2 | 4 | 3 Cl at 2.34–2.35 Å; 3 Cl at 2.91–2.94 Å |

The main run is in r²SCAN, on a 3×3×2 mesh of k-points. Its settings, its last cycles and its gradients are:

```
ENCUT = 600
LASPH = True
EDIFF = 8e-06
ISMEAR = 0
SIGMA = 0.03
METAGGA = R2SCAN
LEFG = True

       N       E                     dE             d eps       ncg     rms          rms(c)
DAV:  12    -0.425562590689E+03    0.17239E-04   -0.27145E-04  3544   0.532E-02    0.288E-01
DAV:  13    -0.425562600576E+03   -0.98871E-05   -0.72103E-05  3680   0.217E-02    0.105E-01
DAV:  14    -0.425562602160E+03   -0.15843E-05   -0.98632E-06  1976   0.798E-03
   1 F= -.42556260E+03 E0= -.42556260E+03  d E =-.139370E-23

Electric field gradients (V/A^2)
---------------------------------------------------------------------
 ion       V_xx      V_yy      V_zz      V_xy      V_xz      V_yz
---------------------------------------------------------------------
   1       4.931    -1.544    -3.387     6.787    10.513   -14.975
   2     -77.068  -129.822   206.889    -6.430   139.679   -16.017
   3    -126.029   254.231  -128.202    22.123     0.055    20.102
   4     199.708  -128.430   -71.278   -28.568  -138.542     8.919
   5     -77.068  -129.821   206.889     6.430   139.679    16.015
   6       4.932    -1.545    -3.387    -6.786    10.513    14.973
   7    -126.738   252.490  -125.751    17.382    -0.198   -42.612
   8       4.932    -1.545    -3.387    -6.786    10.513    14.973
   9    -106.287  -128.141   234.428    -4.412    88.968   -12.513
  10      -5.265     7.197    -1.932   -10.751    -6.005    -4.638
  11    -126.737   252.488  -125.751   -17.382    -0.198    42.609
  12    -106.288  -128.140   234.428     4.410    88.968    12.512
  13      -5.266     7.198    -1.932    10.751    -6.004     4.640
  14       4.931    -1.544    -3.387     6.787    10.513   -14.975
  15      -5.266     7.198    -1.932    10.751    -6.004     4.640
  16    -126.030   254.232  -128.201   -22.124     0.054   -20.105
  17      -5.265     7.197    -1.932   -10.751    -6.005    -4.638
  18     232.362  -130.210  -102.152    21.631  -101.632    -5.875
  19     232.360  -130.207  -102.153   -21.632  -101.632     5.874
  20     199.710  -128.432   -71.278    28.567  -138.541    -8.923
  21    -106.288  -128.140   234.428     4.410    88.968    12.512
  22     232.360  -130.207  -102.153   -21.632  -101.632     5.874
  23     -77.068  -129.821   206.889     6.430   139.679    16.015
  24    -126.030   254.232  -128.201   -22.124     0.054   -20.105
  25    -126.029   254.231  -128.202    22.123     0.055    20.102
  26     -77.068  -129.822   206.889    -6.430   139.679   -16.017
  27    -126.738   252.490  -125.751    17.382    -0.198   -42.612
  28     199.710  -128.432   -71.278    28.567  -138.541    -8.923
  29    -126.737   252.488  -125.751   -17.382    -0.198    42.609
  30     199.708  -128.430   -71.278   -28.568  -138.542     8.919
  31    -106.287  -128.141   234.428    -4.412    88.968   -12.513
  32     232.362  -130.210  -102.152    21.631  -101.632    -5.875
  33     -66.332    10.255    56.077   120.173   -71.434    56.504
  34      63.462     3.102   -66.564    61.332    80.705  -128.212
  35      63.462     3.102   -66.564   -61.332    80.705   128.212
  36      63.462     3.102   -66.564   -61.332    80.705   128.212
  37     -66.332    10.255    56.078  -120.173   -71.434   -56.504
  38      63.462     3.102   -66.564    61.332    80.705  -128.212
  39     -66.332    10.255    56.078  -120.173   -71.434   -56.504
  40     -66.332    10.255    56.077   120.173   -71.434    56.504
```

For an error bar it is repeated in LAK, on a 3×3×2 mesh of k-points. Its settings, its last cycles and its gradients are:

```
ENCUT = 600
LASPH = True
EDIFF = 8e-06
ISMEAR = 0
SIGMA = 0.03
METAGGA = LAK
LEFG = True

       N       E                     dE             d eps       ncg     rms          rms(c)
DAV:   8     0.237612783348E+03    0.24589E-04   -0.79242E-04  3944   0.735E-02    0.136E-01
DAV:   9     0.237612766822E+03   -0.16526E-04   -0.44237E-05  3328   0.176E-02    0.139E-01
DAV:  10     0.237612770562E+03    0.37399E-05   -0.79396E-06  2160   0.101E-02
   1 F= 0.23761277E+03 E0= 0.23761277E+03  d E =-.159786E-20

Electric field gradients (V/A^2)
---------------------------------------------------------------------
 ion       V_xx      V_yy      V_zz      V_xy      V_xz      V_yz
---------------------------------------------------------------------
   1       4.388    -1.296    -3.092     6.199     9.864   -13.794
   2     -75.034  -126.030   201.064    -6.359   135.306   -15.120
   3    -122.238   247.041  -124.803    20.961     0.135    19.451
   4     194.156  -124.793   -69.362   -27.559  -134.377     8.584
   5     -75.035  -126.029   201.064     6.358   135.307    15.118
   6       4.389    -1.296    -3.092    -6.198     9.865    13.793
   7    -123.103   245.459  -122.356    16.772    -0.156   -41.155
   8       4.389    -1.296    -3.092    -6.198     9.865    13.793
   9    -103.107  -124.559   227.667    -4.207    86.790   -11.796
  10      -4.602     6.856    -2.254    -9.523    -5.296    -4.012
  11    -123.103   245.458  -122.355   -16.772    -0.155    41.152
  12    -103.108  -124.559   227.667     4.206    86.790    11.794
  13      -4.603     6.857    -2.254     9.522    -5.296     4.014
  14       4.388    -1.296    -3.092     6.199     9.864   -13.794
  15      -4.603     6.857    -2.254     9.522    -5.296     4.014
  16    -122.239   247.042  -124.802   -20.961     0.134   -19.452
  17      -4.602     6.856    -2.254    -9.523    -5.296    -4.012
  18     225.449  -126.586   -98.863    20.916   -99.129    -5.179
  19     225.447  -126.583   -98.863   -20.917   -99.129     5.178
  20     194.157  -124.794   -69.363    27.558  -134.376    -8.587
  21    -103.108  -124.559   227.667     4.206    86.790    11.794
  22     225.447  -126.583   -98.863   -20.917   -99.129     5.178
  23     -75.035  -126.029   201.064     6.358   135.307    15.118
  24    -122.239   247.042  -124.802   -20.961     0.134   -19.452
  25    -122.238   247.041  -124.803    20.961     0.135    19.451
  26     -75.034  -126.030   201.064    -6.359   135.306   -15.120
  27    -123.103   245.459  -122.356    16.772    -0.156   -41.155
  28     194.157  -124.794   -69.363    27.558  -134.376    -8.587
  29    -123.103   245.458  -122.355   -16.772    -0.155    41.152
  30     194.156  -124.793   -69.362   -27.559  -134.377     8.584
  31    -103.107  -124.559   227.667    -4.207    86.790   -11.796
  32     225.449  -126.586   -98.863    20.916   -99.129    -5.179
  33     -62.102     9.964    52.138   112.840   -67.014    53.503
  34      59.762     3.197   -62.959    57.939    76.011  -120.770
  35      59.762     3.198   -62.959   -57.939    76.011   120.770
  36      59.762     3.198   -62.959   -57.939    76.011   120.770
  37     -62.102     9.964    52.138  -112.840   -67.014   -53.503
  38      59.762     3.197   -62.959    57.939    76.011  -120.770
  39     -62.102     9.964    52.138  -112.840   -67.014   -53.503
  40     -62.102     9.964    52.138   112.840   -67.014    53.503
```

At Cl2, atom 2 of the table, the tensor's principal values are -130.57, -134.26 and 264.83 V/Å². As 1 V/Å² is 10²⁰ V/m², Vzz = 26.483×10²¹ V/m², and η = |-13.057 − (-13.426)|/26.483 = 0.01. Its coupling is C_Q = eQVzz/h = 0.02418 × (-81.7) × (26.483) = -52.318 MHz.

| Site | Atoms | Vzz (10²¹ V/m²) | η |
| --- | --- | --- | --- |
| Cl1 | 4 | -2.293 ± 0.177 | 0.20 ± 0.01 |
| Cl2 | 4 | +26.483 ± 0.782 | 0.01 ± <0.01 |
| Cl3 | 4 | +25.656 ± 0.732 | 0.01 ± <0.01 |
| Cl4 | 4 | +26.028 ± 0.750 | 0.02 ± <0.01 |
| Cl5 | 4 | +25.801 ± 0.726 | 0.02 ± <0.01 |
| Cl6 | 4 | +25.671 ± 0.724 | 0.01 ± <0.01 |
| Cl7 | 4 | -1.561 ± 0.184 | 0.73 ± 0.06 |
| Cl8 | 4 | +26.210 ± 0.753 | 0.00 ± <0.01 |
| Te1 | 4 | -18.810 ± 1.148 | 0.06 ± 0.01 |
| Te2 | 4 | -20.313 ± 1.167 | 0.01 ± <0.01 |

| Site | Nucleus | C_Q (MHz) | Lines with no applied or hyperfine field (MHz) |
| --- | --- | --- | --- |
| Cl1 | ³⁵Cl | +4.53 ± 0.35 | 2.28 |
| Cl2 | ³⁵Cl | -52.3 ± 1.5 | 26.2 |
| Cl3 | ³⁵Cl | -50.7 ± 1.4 | 25.3 |
| Cl4 | ³⁵Cl | -51.4 ± 1.5 | 25.7 |
| Cl5 | ³⁵Cl | -51.0 ± 1.4 | 25.5 |
| Cl6 | ³⁵Cl | -50.7 ± 1.4 | 25.4 |
| Cl7 | ³⁵Cl | +3.08 ± 0.36 | 1.67 |
| Cl8 | ³⁵Cl | -51.8 ± 1.5 | 25.9 |

## Mössbauer parameters from our DFT code

A Mössbauer spectrum senses three things at a nucleus. The electrons' density there moves the centre of the lines, which is the isomer shift. An electric field gradient splits them through the nucleus's quadrupole moment, and a magnetic field splits them through its magnetic moment.

The VASP runs don't give the electrons' total density at a nucleus, so a second plane-wave program, our DFT code, was given the same cell and atomic positions for S8 and TeCl4. It was set to use r²SCAN and HSE06, a cutoff of 500 eV, Gaussian smearing and no spin–orbit coupling, with the atoms held still. Its PAW datasets are its own defaults, not VASP's. It was given no Hubbard U.

Our DFT code returns values at every nucleus. Those at Te, which this study treats as a Mössbauer element, are listed below, rounded and with the atoms numbered as in VASP's tables. The column 'density' is the electrons' density at the nucleus in e/Å³. The last six columns are the Cartesian components of the electric field gradient in 10²¹ V/m².

```
S8, r²SCAN, 3×2×1 k-points, smearing of 0.03 eV
warnings on these values: symmetry_narrowed_by_mesh, gradients_without_spin_orbit
atom site       density       xx       yy       zz       xy       xz       yz
  41 Te1    1467973.636    8.038  -15.559    7.521    0.000    0.133    0.002
  42 Te2    1467973.059    8.032  -15.779    7.747    0.002    0.276    0.001

S8, HSE06, 3×2×1 k-points, smearing of 0.03 eV
warnings on these values: symmetry_narrowed_by_mesh, gradients_without_spin_orbit
atom site       density       xx       yy       zz       xy       xz       yz
  41 Te1    1466572.364    8.930  -18.529    9.599    0.002    0.977    0.001
  42 Te2    1466571.766    8.960  -18.779    9.819    0.000    1.096    0.001
```

```
TeCl4, r²SCAN, 2×2×2 k-points, smearing of 0.03 eV
warnings on these values: gradients_without_spin_orbit
atom site       density       xx       yy       zz       xy       xz       yz
  33 Te1    1467962.891   -6.886    1.006    5.880   12.560   -7.477    5.897
  34 Te2    1467958.336    6.621    0.289   -6.910    6.396    8.409  -13.378
  35 Te2    1467958.336    6.621    0.289   -6.910   -6.396    8.409   13.378
  36 Te2    1467958.336    6.621    0.289   -6.910   -6.396    8.409   13.378
  37 Te1    1467962.891   -6.886    1.006    5.880  -12.560   -7.477   -5.897
  38 Te2    1467958.336    6.621    0.289   -6.910    6.396    8.409  -13.378
  39 Te1    1467962.891   -6.886    1.006    5.880  -12.560   -7.477   -5.897
  40 Te1    1467962.891   -6.886    1.006    5.880   12.560   -7.477    5.897

TeCl4, HSE06, 2×2×2 k-points, smearing of 0.03 eV
warnings on these values: gradients_without_spin_orbit
atom site       density       xx       yy       zz       xy       xz       yz
  33 Te1    1466560.997   -7.918    1.252    6.666   14.316   -8.451    6.722
  34 Te2    1466556.024    7.479    0.529   -8.008    7.287    9.505  -15.263
  35 Te2    1466556.024    7.479    0.529   -8.008   -7.287    9.505   15.263
  36 Te2    1466556.024    7.479    0.529   -8.008   -7.287    9.505   15.263
  37 Te1    1466560.997   -7.918    1.252    6.666  -14.316   -8.451   -6.722
  38 Te2    1466556.024    7.479    0.529   -8.008    7.287    9.505  -15.263
  39 Te1    1466560.997   -7.918    1.252    6.666  -14.316   -8.451   -6.722
  40 Te1    1466560.997   -7.918    1.252    6.666   14.316   -8.451    6.722
```

The warning gradients_without_spin_orbit means that spin–orbit coupling, which was left out, can change the field gradients at and near heavy atoms. The warning symmetry_narrowed_by_mesh means that the k-mesh has less symmetry than the crystal and the electrons take the mesh's, so like atoms can differ and a gradient can gain parts that the crystal's symmetry forbids.

Where a site has several atoms, its value is their mean. Where r²SCAN gives a and HSE06 gives b, the result is (a + b)/2 ± |a − b|/2. That ± shows how much the choice of functional matters. It leaves out any error that both runs share, such as from the structure or from the atoms' vibrations.

The isomer shift between two sites of one isotope is δ = α Δρ, where Δρ is the difference between the electrons' densities at their nuclei. The factor α depends on how the nucleus's size changes when it is excited, and can have either sign. These runs don't give α, so no shift is stated in mm/s, and whether a spectrometer would resolve two sites is left open. The ratios between one element's differences in density are still those between its differences in isomer shift. A measured line also moves with the atoms' vibrations (the second-order Doppler shift), which isn't included.

Nearly all of the density at a nucleus comes from the innermost shells, which bonding hardly changes, and its total depends on the functional. So a difference is only taken within one functional, from a calculated site that serves as the element's zero. The zero for Te is Te1 of TeCl4. There r²SCAN's total minus HSE06's is 1467962.891 − 1466560.997 = +1401.894 e/Å³.

| Phase | Site | Atoms | r²SCAN | HSE06 | Density difference Δρ (e/Å³) |
| --- | --- | --- | --- | --- | --- |
| S8 | Te1 | 1 | 1467973.636 − 1467962.891 = +10.745 | 1466572.364 − 1466560.997 = +11.367 | +11.06 ± 0.31 |
| S8 | Te2 | 1 | 1467973.059 − 1467962.891 = +10.168 | 1466571.766 − 1466560.997 = +10.769 | +10.47 ± 0.30 |
| TeCl4 | Te1 | 4 | 1467962.891 − 1467962.891 = +0.000 | 1466560.997 − 1466560.997 = +0.000 | 0 (by definition) |
| TeCl4 | Te2 | 4 | 1467958.336 − 1467962.891 = -4.555 | 1466556.024 − 1466560.997 = -4.973 | -4.76 ± 0.21 |

Between S8 and a competing phase, the two sites of Te in the table that an isomer shift would separate least are Te2 of S8 and Te1 of TeCl4. Their difference is 1467973.059 − 1467962.891 = +10.168 e/Å³ in r²SCAN and 1466571.766 − 1466560.997 = +10.769 e/Å³ in HSE06, or +10.47 ± 0.30 e/Å³.

The field gradient sets the quadrupole splitting, and our DFT code's is a second program's value to set beside VASP's. Each atom's tensor above is diagonalised by itself, and the site's eigenvalues are named so that |Vzz| ≥ |Vyy| ≥ |Vxx|. The asymmetry is η = (Vxx − Vyy)/Vzz. The eigenvalues are in 10²¹ V/m².

| Phase | Site | Functional | Vxx | Vyy | Vzz | η |
| --- | --- | --- | --- | --- | --- | --- |
| S8 | Te1 | r²SCAN | +7.489 | +8.070 | -15.559 | (7.489 − 8.070)/(-15.559) = 0.037 |
| S8 | Te1 | HSE06 | +8.232 | +10.297 | -18.529 | (8.232 − 10.297)/(-18.529) = 0.111 |
| S8 | Te2 | r²SCAN | +7.579 | +8.200 | -15.779 | (7.579 − 8.200)/(-15.779) = 0.039 |
| S8 | Te2 | HSE06 | +8.212 | +10.567 | -18.779 | (8.212 − 10.567)/(-18.779) = 0.125 |
| TeCl4 | Te1 | r²SCAN | +9.322 | +10.331 | -19.653 | (9.322 − 10.331)/(-19.653) = 0.051 |
| TeCl4 | Te1 | HSE06 | +10.524 | +11.850 | -22.374 | (10.524 − 11.850)/(-22.374) = 0.059 |
| TeCl4 | Te2 | r²SCAN | +10.530 | +10.649 | -21.179 | (10.530 − 10.649)/(-21.179) = 0.006 |
| TeCl4 | Te2 | HSE06 | +11.991 | +12.136 | -24.127 | (11.991 − 12.136)/(-24.127) = 0.006 |

Taken together, the runs give these gradients.

| Phase | Site | Atoms | Vzz (10²¹ V/m²) | η |
| --- | --- | --- | --- | --- |
| S8 | Te1 | 1 | -17.04 ± 1.49 | 0.07 ± 0.04 |
| S8 | Te2 | 1 | -17.28 ± 1.50 | 0.08 ± 0.04 |
| TeCl4 | Te1 | 4 | -21.01 ± 1.36 | 0.05 ± <0.01 |
| TeCl4 | Te2 | 4 | -22.65 ± 1.47 | 0.01 ± <0.01 |

The DFT code runs printed above had no spin, so they give no magnetic field at a nucleus.

## Pictures

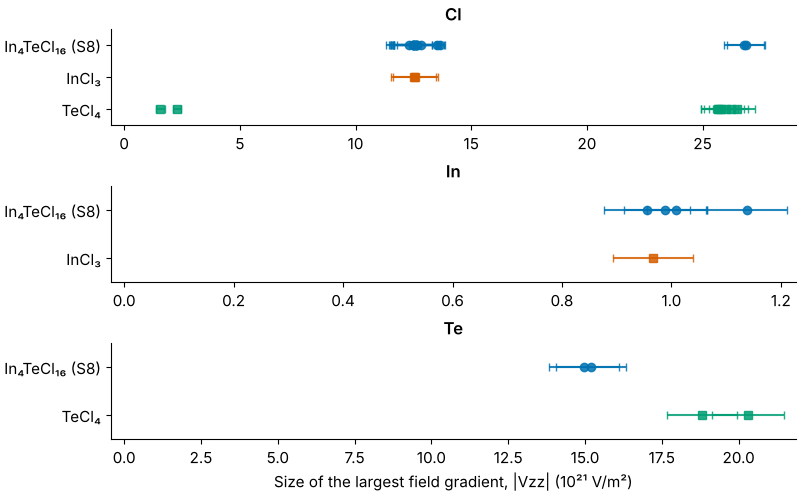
The size of the largest principal field gradient, |Vzz|, at each site of In4TeCl16 (S8), as circles, and of its competing phases, as squares, in VASP's r²SCAN. A bar is the change to LAK. Each element has its own scale.

Each is the whole time from the start to the converged result. Like runs can differ several times over from one machine to another.

```
Our DFT code, r²SCAN, densities at the nuclei, In4TeCl16 (S8), 42 atoms, 500 eV, 3×2×1 k-points: 0.43 min on 16 virtual CPU cores (Intel(R) Xeon(R) Processor @ 2.30GHz)
Our DFT code, HSE06, densities at the nuclei, In4TeCl16 (S8), 42 atoms, 500 eV, 3×2×1 k-points: 4.2 min on 16 virtual CPU cores (Intel(R) Xeon(R) Processor)
Our DFT code, r²SCAN, densities at the nuclei, TeCl4, 40 atoms, 500 eV, 2×2×2 k-points: 0.32 min on 16 virtual CPU cores (Intel(R) Xeon(R) Processor @ 2.30GHz)
Our DFT code, HSE06, densities at the nuclei, TeCl4, 40 atoms, 500 eV, 2×2×2 k-points: 5.9 min on 16 virtual CPU cores (Intel(R) Xeon(R) Processor)
```

## Warnings and later runs

These are from the report's output for this calculation, and apply here too.

Warning: VASP freezes the atoms' inner shells, so their response is missing from its field gradients, and from their ±. In tests with a second program, our DFT code, freezing them usually left the gradients too small at In and Te, often by more than such a ±. Any quadrupole coupling, splitting or resonance there would share that error.

Further known sources of error: the PAW files or their frozen cores.
